# Absorption with the atoms in motion: Si3SnHgSe9, polymorph S58

The nominal charges in Si3SnHgSe9 are Si +4, Sn +4, Hg +2 and Se -2.

## Absorption with the atoms in motion, of Si3SnHgSe9 in polymorph S58

Structure: S64 (P1), 28 atoms

Displacing a supercell's atoms lets light drive transitions that the static crystal forbids, by momentum or by symmetry, and it shifts and smears the allowed ones. So the independent-particle spectrum of the main supercell of 84 atoms, from the calculation of the gap against temperature, is compared at rest and as displaced for 300 K. Each is VASP's, in r²SCAN+rVV10 at the held density, on a 3×3×2 mesh of 9 distinct wave vectors, with Gaussians of 0.1 eV. It is used up to 4.92 eV, within which the empty bands cover every transition. The density comes from one wave vector and the mesh need not have the crystal's symmetry, so directions that should be alike can differ a little.

### At rest

The least gap on the mesh is 1.6248 eV. VASP printed these diagonal components:

```
  frequency dependent IMAGINARY DIELECTRIC FUNCTION (independent particle, no local field effects) density-density
     E(ev)      X         Y         Z
    1.000000    0.000000    0.000000    0.000000
    1.100000    0.000000    0.000000    0.000000
    1.200000    0.000000    0.000000    0.000000
    1.300000    0.000002    0.000004    0.000001
    1.400000    0.000590    0.001204    0.000355
    1.500000    0.025464    0.046468    0.012888
    1.600000    0.156085    0.255737    0.066178
    1.700000    0.151096    0.212764    0.062198
    1.800000    0.217915    0.196616    0.161116
    1.900000    0.468150    0.556216    0.383356
    2.000000    0.565639    1.047357    0.726418
    2.100000    1.079707    1.507457    1.359597
    2.200000    2.515236    2.046426    2.198682
    2.300000    2.892382    2.666484    2.715602
    2.400000    3.000843    3.274230    3.383168
    2.500000    5.027653    4.586683    3.953380
    2.600000    6.628465    6.234169    4.298942
    2.700000    6.579883    5.925269    4.160037
    2.800000    6.212200    4.751144    3.914674
    2.900000    6.299299    4.795733    3.977388
    3.000000    6.440872    5.410352    3.968865
    3.100000    6.166371    5.456206    4.402356
    3.200000    6.361130    5.066112    4.696182
    3.300000    6.282550    4.833643    4.239126
    3.400000    5.462408    4.578139    4.265119
    3.500000    5.746639    4.794666    4.802374
    3.600000    6.206796    5.606295    5.371797
    3.700000    6.733867    6.082059    5.589125
    3.800000    7.521492    6.372347    5.529938
    3.900000    7.589855    7.029546    5.591328
    4.000000    8.189321    7.811491    5.718489
    4.100000    8.682626    7.853467    5.698856
    4.200000    7.947774    7.481564    5.496473
    4.300000    7.343393    7.150266    5.712343
    4.400000    7.021081    7.384977    6.194162
    4.500000    6.785180    7.044482    6.348549
    4.600000    7.044872    7.487138    6.567826
    4.700000    7.268841    7.985522    6.642320
    4.800000    7.493131    8.066157    6.892050
    4.900000    7.529532    7.843581    6.997714
```

### At 300 K, pattern 1, forward

The least gap on the mesh is 1.3710 eV. VASP printed these diagonal components:

```
  frequency dependent IMAGINARY DIELECTRIC FUNCTION (independent particle, no local field effects) density-density
     E(ev)      X         Y         Z
    1.000000    0.000000    0.000000    0.000000
    1.100000    0.000008    0.000009    0.000012
    1.200000    0.000713    0.001081    0.001057
    1.300000    0.010729    0.022615    0.014481
    1.400000    0.048616    0.107997    0.053956
    1.500000    0.163434    0.247002    0.161006
    1.600000    0.436510    0.344411    0.294847
    1.700000    0.794937    0.454372    0.622338
    1.800000    1.028872    0.766878    1.249751
    1.900000    1.600638    1.167255    1.780755
    2.000000    2.063343    1.556049    2.037475
    2.100000    2.803810    2.143436    2.362369
    2.200000    3.404121    2.805548    2.717873
    2.300000    3.997392    3.349255    3.063231
    2.400000    4.598678    3.823729    3.217226
    2.500000    5.452251    4.504546    3.261011
    2.600000    6.198186    4.819962    3.592288
    2.700000    6.518689    4.990892    3.836915
    2.800000    6.532916    5.298510    3.926777
    2.900000    6.390254    5.260431    4.218349
    3.000000    6.169129    5.231032    4.562233
    3.100000    6.384253    5.257382    4.841547
    3.200000    6.377274    5.090210    5.028936
    3.300000    6.176901    5.070398    5.098043
    3.400000    6.333272    5.179509    5.294527
    3.500000    6.561271    5.506218    5.542053
    3.600000    6.749122    5.788365    5.605852
    3.700000    7.073198    6.146476    5.746961
    3.800000    7.400463    6.739593    5.926521
    3.900000    7.358926    6.937701    5.847114
    4.000000    7.315461    7.044151    5.765347
    4.100000    7.822034    7.208775    5.904133
    4.200000    7.662669    7.351754    6.080802
    4.300000    7.389284    7.446152    6.310046
    4.400000    7.293229    7.574618    6.495459
    4.500000    7.288270    7.754684    6.541615
    4.600000    7.502730    7.854321    6.624882
    4.700000    7.370820    7.971874    6.727393
    4.800000    7.335476    8.005742    6.904784
    4.900000    7.239246    7.863597    7.005032
```

### At 300 K, pattern 1, reversed

The least gap on the mesh is 1.3412 eV. VASP printed these diagonal components:

```
  frequency dependent IMAGINARY DIELECTRIC FUNCTION (independent particle, no local field effects) density-density
     E(ev)      X         Y         Z
    1.000000    0.000001    0.000002    0.000000
    1.100000    0.000252    0.000573    0.000097
    1.200000    0.012736    0.026876    0.004429
    1.300000    0.126494    0.197795    0.028508
    1.400000    0.362967    0.382495    0.036507
    1.500000    0.295274    0.453801    0.063985
    1.600000    0.278049    0.432487    0.203838
    1.700000    0.696703    0.722653    0.616295
    1.800000    1.005957    1.313500    1.078141
    1.900000    1.227167    2.018501    1.362751
    2.000000    1.710328    2.475623    1.887819
    2.100000    2.452161    2.895273    2.453849
    2.200000    3.104543    3.425082    3.245847
    2.300000    3.862178    4.300465    3.952706
    2.400000    5.092191    5.460084    4.189560
    2.500000    5.750981    6.035176    4.179554
    2.600000    5.917598    5.804635    4.103059
    2.700000    5.928413    5.372231    4.165089
    2.800000    6.066758    5.308079    4.412789
    2.900000    6.578370    5.442302    4.534548
    3.000000    6.720288    5.438461    4.483627
    3.100000    6.590711    5.484746    4.606600
    3.200000    6.279870    5.798260    4.851215
    3.300000    6.340784    5.989403    4.891399
    3.400000    6.808674    6.052957    5.081484
    3.500000    7.021399    6.265676    5.343550
    3.600000    7.253294    6.836774    5.346879
    3.700000    7.562301    7.071393    5.298015
    3.800000    7.506717    7.191052    5.454428
    3.900000    7.621642    7.443604    5.666856
    4.000000    7.482521    7.585837    5.951317
    4.100000    7.317028    7.702306    6.053206
    4.200000    7.560096    7.893019    6.069841
    4.300000    7.609661    7.823257    6.127224
    4.400000    7.402962    7.667346    6.237056
    4.500000    7.468534    7.700660    6.298313
    4.600000    7.615049    7.613728    6.323965
    4.700000    7.506350    7.371334    6.360503
    4.800000    7.433161    7.324287    6.526634
    4.900000    7.512981    7.432619    6.699154
```

### At 300 K, pattern 2, forward

The least gap on the mesh is 1.3291 eV. VASP printed these diagonal components:

```
  frequency dependent IMAGINARY DIELECTRIC FUNCTION (independent particle, no local field effects) density-density
     E(ev)      X         Y         Z
    1.000000    0.000000    0.000002    0.000000
    1.100000    0.000090    0.000475    0.000025
    1.200000    0.003376    0.017179    0.001017
    1.300000    0.024715    0.094764    0.011814
    1.400000    0.080959    0.162238    0.061899
    1.500000    0.159371    0.350669    0.127774
    1.600000    0.234190    0.555103    0.220810
    1.700000    0.437892    0.526024    0.411883
    1.800000    0.801112    0.696543    0.664254
    1.900000    1.274372    1.163183    0.875900
    2.000000    1.871017    1.751309    1.283072
    2.100000    2.562268    2.068440    1.759068
    2.200000    3.304328    2.684084    2.172161
    2.300000    3.978101    3.348701    2.775476
    2.400000    4.900542    3.995879    3.391139
    2.500000    5.417109    4.650875    4.034891
    2.600000    5.866666    4.910424    4.269051
    2.700000    6.254946    4.777808    4.321986
    2.800000    6.621175    4.905046    4.366544
    2.900000    6.889783    5.294317    4.442801
    3.000000    6.829610    5.328735    4.430117
    3.100000    6.722706    5.207452    4.543117
    3.200000    6.507086    5.104476    4.778759
    3.300000    6.299765    5.045920    5.031743
    3.400000    6.284751    5.083470    5.173632
    3.500000    6.601159    5.457416    5.250162
    3.600000    6.699433    6.083057    5.373231
    3.700000    7.111124    6.563738    5.374691
    3.800000    7.631064    6.984720    5.288911
    3.900000    7.864765    7.221589    5.187572
    4.000000    7.960193    7.228141    5.263990
    4.100000    8.088936    7.240370    5.504462
    4.200000    8.155616    7.200257    5.632504
    4.300000    7.978934    7.100610    5.681640
    4.400000    7.791881    6.971280    5.709229
    4.500000    7.714594    6.978752    6.043684
    4.600000    7.494337    7.409238    6.474830
    4.700000    7.439952    7.651354    6.731431
    4.800000    7.518201    7.656013    6.949803
    4.900000    7.557202    7.775147    7.120429
```

### At 300 K, pattern 2, reversed

The least gap on the mesh is 1.3006 eV. VASP printed these diagonal components:

```
  frequency dependent IMAGINARY DIELECTRIC FUNCTION (independent particle, no local field effects) density-density
     E(ev)      X         Y         Z
    1.000000    0.000002    0.000001    0.000000
    1.100000    0.000325    0.000132    0.000050
    1.200000    0.008005    0.004523    0.002216
    1.300000    0.049733    0.046331    0.027913
    1.400000    0.129617    0.159221    0.087425
    1.500000    0.184846    0.272299    0.169057
    1.600000    0.279817    0.524990    0.487810
    1.700000    0.507456    0.812160    0.934137
    1.800000    0.873815    1.119617    1.413313
    1.900000    1.497842    1.559638    2.069840
    2.000000    2.130150    1.941369    2.723572
    2.100000    3.145175    2.643711    3.282737
    2.200000    4.208566    3.544205    3.739225
    2.300000    5.062673    4.643847    4.004054
    2.400000    5.742144    5.463897    4.068365
    2.500000    5.953374    5.756292    4.199649
    2.600000    5.826410    5.804794    4.055855
    2.700000    6.142070    5.725797    4.115754
    2.800000    6.271440    5.757257    4.442309
    2.900000    6.144308    5.377456    4.610467
    3.000000    5.968891    5.144233    4.840638
    3.100000    5.812607    5.287476    5.006597
    3.200000    5.617203    5.087504    5.255647
    3.300000    5.765519    5.036362    5.311056
    3.400000    5.994596    5.249427    5.230167
    3.500000    6.415606    5.678585    5.448797
    3.600000    6.761433    6.054507    5.679803
    3.700000    6.804150    6.622598    5.808190
    3.800000    7.121789    7.234071    6.003182
    3.900000    7.363909    7.570197    6.206853
    4.000000    7.279161    7.550739    6.321217
    4.100000    7.210647    7.418406    6.487950
    4.200000    7.199203    7.492850    6.400042
    4.300000    7.080913    7.626968    6.360738
    4.400000    7.191767    7.704805    6.379820
    4.500000    7.238024    7.664456    6.594941
    4.600000    6.926599    7.721411    6.739116
    4.700000    6.915211    7.753629    6.602789
    4.800000    7.186720    7.847583    6.442041
    4.900000    7.402184    7.696348    6.540454
```

### The onset and the weight

VASP's data file has the same curves more finely. Averaged over the three directions, over steps of 0.02 eV, and over each pair of arrangements, they are:

```
E (eV), at rest, pattern 1, pattern 2
1.08 0.0000 0.0001 0.0001
1.10 0.0000 0.0002 0.0002
1.12 0.0000 0.0004 0.0004
1.14 0.0000 0.0010 0.0009
1.16 0.0000 0.0021 0.0019
1.18 0.0000 0.0042 0.0035
1.20 0.0000 0.0080 0.0061
1.22 0.0000 0.0138 0.0101
1.24 0.0000 0.0225 0.0156
1.26 0.0000 0.0343 0.0229
1.28 0.0000 0.0492 0.0319
1.30 0.0000 0.0669 0.0426
1.32 0.0000 0.0865 0.0549
1.34 0.0000 0.1071 0.0684
1.36 0.0001 0.1277 0.0829
1.38 0.0003 0.1473 0.0980
1.40 0.0008 0.1653 0.1136
1.42 0.0018 0.1814 0.1296
1.44 0.0041 0.1956 0.1465
1.46 0.0084 0.2082 0.1650
1.48 0.0162 0.2196 0.1862
1.50 0.0287 0.2308 0.2109
1.52 0.0471 0.2426 0.2397
1.54 0.0716 0.2565 0.2722
1.56 0.1008 0.2745 0.3077
1.58 0.1315 0.2990 0.3451
1.60 0.1588 0.3324 0.3839
1.62 0.1777 0.3765 0.4237
1.64 0.1846 0.4320 0.4651
1.66 0.1787 0.4978 0.5086
1.68 0.1626 0.5719 0.5551
1.70 0.1422 0.6514 0.6052
1.72 0.1247 0.7339 0.6594
1.74 0.1174 0.8177 0.7183
1.76 0.1255 0.9020 0.7823
1.78 0.1510 0.9872 0.8522
1.80 0.1926 1.0740 0.9285
1.82 0.2461 1.1630 1.0120
1.84 0.3052 1.2540 1.1026
1.86 0.3640 1.3460 1.1995
1.88 0.4187 1.4372 1.3015
1.90 0.4692 1.5260 1.4069
1.92 0.5184 1.6114 1.5141
1.94 0.5710 1.6945 1.6221
1.96 0.6314 1.7774 1.7304
1.98 0.7013 1.8635 1.8394
2.00 0.7803 1.9556 1.9503
2.02 0.8665 2.0557 2.0646
2.04 0.9596 2.1638 2.1840
2.06 1.0621 2.2787 2.3094
2.08 1.1793 2.3978 2.4409
2.10 1.3172 2.5184 2.5771
2.12 1.4794 2.6388 2.7163
2.14 1.6643 2.7581 2.8566
2.16 1.8638 2.8768 2.9968
2.18 2.0646 2.9961 3.1364
2.20 2.2518 3.1173 3.2754
2.22 2.4128 3.2408 3.4144
2.24 2.5407 3.3665 3.5535
2.26 2.6356 3.4941 3.6926
2.28 2.7043 3.6234 3.8312
2.30 2.7581 3.7543 3.9687
2.32 2.8100 3.8865 4.1038
2.34 2.8728 4.0189 4.2354
2.36 2.9572 4.1496 4.3618
2.38 3.0715 4.2762 4.4815
2.40 3.2219 4.3964 4.5931
2.42 3.4120 4.5084 4.6954
2.44 3.6425 4.6114 4.7879
2.46 3.9104 4.7050 4.8701
2.48 4.2081 4.7891 4.9416
2.50 4.5226 4.8633 5.0012
2.52 4.8366 4.9267 5.0480
2.54 5.1301 4.9788 5.0815
2.56 5.3840 5.0196 5.1027
2.58 5.5825 5.0501 5.1148
2.60 5.7163 5.0722 5.1223
2.62 5.7838 5.0883 5.1303
2.64 5.7903 5.1007 5.1432
2.66 5.7459 5.1114 5.1634
2.68 5.6632 5.1225 5.1907
2.70 5.5541 5.1356 5.2232
2.72 5.4292 5.1520 5.2582
2.74 5.2978 5.1726 5.2937
2.76 5.1689 5.1975 5.3286
2.78 5.0531 5.2262 5.3621
2.80 4.9615 5.2578 5.3937
2.82 4.9039 5.2909 5.4218
2.84 4.8859 5.3240 5.4441
2.86 4.9062 5.3553 5.4582
2.88 4.9566 5.3825 5.4631
2.90 5.0243 5.4036 5.4595
2.92 5.0957 5.4176 5.4498
2.94 5.1597 5.4249 5.4380
2.96 5.2105 5.4279 5.4281
2.98 5.2473 5.4298 5.4232
3.00 5.2729 5.4345 5.4240
3.02 5.2911 5.4445 5.4290
3.04 5.3052 5.4607 5.4350
3.06 5.3175 5.4818 5.4385
3.08 5.3294 5.5051 5.4368
3.10 5.3417 5.5273 5.4298
3.12 5.3546 5.5458 5.4189
3.14 5.3675 5.5591 5.4072
3.16 5.3776 5.5670 5.3977
3.18 5.3811 5.5705 5.3925
3.20 5.3736 5.5709 5.3920
3.22 5.3516 5.5698 5.3951
3.24 5.3138 5.5693 5.4002
3.26 5.2607 5.5718 5.4055
3.28 5.1944 5.5796 5.4104
3.30 5.1180 5.5951 5.4151
3.32 5.0352 5.6196 5.4211
3.34 4.9511 5.6533 5.4305
3.36 4.8726 5.6948 5.4459
3.38 4.8090 5.7418 5.4695
3.40 4.7707 5.7918 5.5034
3.42 4.7670 5.8426 5.5483
3.44 4.8031 5.8932 5.6038
3.46 4.8784 5.9429 5.6679
3.48 4.9861 5.9918 5.7374
3.50 5.1151 6.0400 5.8085
3.52 5.2531 6.0873 5.8775
3.54 5.3891 6.1334 5.9422
3.56 5.5154 6.1781 6.0016
3.58 5.6283 6.2212 6.0565
3.60 5.7276 6.2634 6.1085
3.62 5.8157 6.3053 6.1595
3.64 5.8968 6.3478 6.2112
3.66 5.9753 6.3917 6.2648
3.68 6.0544 6.4368 6.3212
3.70 6.1350 6.4831 6.3810
3.72 6.2157 6.5297 6.4443
3.74 6.2929 6.5760 6.5107
3.76 6.3631 6.6210 6.5788
3.78 6.4235 6.6637 6.6463
3.80 6.4741 6.7028 6.7102
3.82 6.5179 6.7371 6.7677
3.84 6.5602 6.7653 6.8163
3.86 6.6074 6.7869 6.8549
3.88 6.6654 6.8023 6.8832
3.90 6.7379 6.8124 6.9020
3.92 6.8253 6.8193 6.9133
3.94 6.9249 6.8251 6.9195
3.96 7.0317 6.8322 6.9235
3.98 7.1389 6.8426 6.9278
4.00 7.2388 6.8578 6.9341
4.02 7.3241 6.8785 6.9432
4.04 7.3878 6.9046 6.9548
4.06 7.4249 6.9350 6.9676
4.08 7.4324 6.9679 6.9803
4.10 7.4099 7.0011 6.9917
4.12 7.3590 7.0320 7.0009
4.14 7.2836 7.0585 7.0078
4.16 7.1892 7.0791 7.0122
4.18 7.0834 7.0936 7.0141
4.20 6.9758 7.1028 7.0132
4.22 6.8772 7.1082 7.0095
4.24 6.7980 7.1116 7.0028
4.26 6.7466 7.1142 6.9936
4.28 6.7267 7.1162 6.9828
4.30 6.7368 7.1175 6.9717
4.32 6.7691 7.1174 6.9620
4.34 6.8112 7.1157 6.9550
4.36 6.8487 7.1132 6.9518
4.38 6.8691 7.1113 6.9529
4.40 6.8652 7.1120 6.9584
4.42 6.8383 7.1167 6.9680
4.44 6.7972 7.1259 6.9814
4.46 6.7561 7.1394 6.9983
4.48 6.7295 7.1563 7.0179
4.50 6.7279 7.1754 7.0391
4.52 6.7553 7.1955 7.0605
4.54 6.8083 7.2151 7.0806
4.56 6.8787 7.2329 7.0985
4.58 6.9565 7.2468 7.1141
4.60 7.0328 7.2554 7.1275
4.62 7.1019 7.2572 7.1393
4.64 7.1615 7.2523 7.1502
4.66 7.2123 7.2421 7.1606
4.68 7.2570 7.2295 7.1711
4.70 7.2989 7.2184 7.1825
4.72 7.3404 7.2123 7.1955
4.74 7.3822 7.2135 7.2105
4.76 7.4225 7.2225 7.2276
4.78 7.4575 7.2373 7.2466
4.80 7.4830 7.2550 7.2667
4.82 7.4961 7.2720 7.2871
4.84 7.4965 7.2856 7.3064
4.86 7.4870 7.2937 7.3237
4.88 7.4723 7.2957 7.3379
4.90 7.4572 7.2918 7.3484
```

Each is summed from zero, a row standing for 0.01 eV on either side, and the table gives the photon energy by which the area reaches each value. Areas are used since the mesh leaves spikes in the curve itself.

| Area under ε₂ from zero (eV) | Reached at rest by (eV) | At 300 K, pattern 1 (eV) | At 300 K, pattern 2 (eV) | Shift (meV) |
| --- | --- | --- | --- | --- |
| 0.01 | 1.601 | 1.366 | 1.400 | −218 ± 17 |
| 0.03 | 1.723 | 1.477 | 1.519 | −225 ± 21 |
| 0.1 | 1.949 | 1.685 | 1.694 | −260 ± 4 |
| 0.3 | 2.142 | 1.883 | 1.903 | −249 ± 10 |
| 1 | 2.411 | 2.199 | 2.206 | −209 ± 4 |
| 3 | 2.808 | 2.655 | 2.646 | −157 ± 4 |

The area in each window, in eV, shows how the motion changes the absorption there.

| Window (eV) | At rest | At 300 K |
| --- | --- | --- |
| 1.0 to 1.5 | 0.0009 | 0.0304 ± 0.0047 |
| 1.5 to 2.0 | 0.1339 | 0.4507 ± 0.0136 |
| 2.0 to 2.5 | 1.2104 | 1.7560 ± 0.0353 |
| 2.5 to 3.0 | 2.6277 | 2.6237 ± 0.0194 |
| 3.0 to 3.5 | 2.5749 | 2.7768 ± 0.0438 |
| 3.5 to 4.0 | 3.1269 | 3.2611 ± 0.0112 |
| 4.0 to 4.5 | 3.5005 | 3.5132 ± 0.0217 |

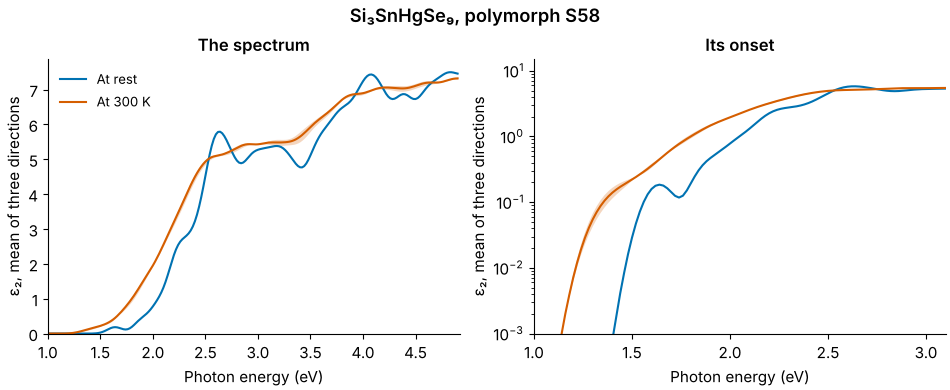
The imaginary part of the permittivity in a supercell of 84 atoms, at rest and displaced as at 300 K, on a linear and a logarithmic scale. The shading spans the two pairs of arrangements. Both curves have the same Gaussian smearing of 0.1 eV.

### Limits

The mesh's least gap at rest is 1.62 eV, against 1.58 eV at the wave vectors where the gap's shift is followed. A mesh this coarse can leave false peaks in either curve, and no finer one was tried.

The smallest areas can follow the smearing's tail and each arrangement's outermost levels, whose least gaps on the mesh are 1.37, 1.34, 1.33 and 1.30 eV. Those depend on the supercell's size, so these shifts aren't the gap's.

Electrons and holes don't interact, the gap is that of r²SCAN+rVV10, and spin–orbit coupling, thermal expansion and polar waves longer than the supercell are left out.

The bars are half the difference between two pairs of arrangements, and at least one in the last digit. They cover sampling alone, and two pairs can agree by chance.

The displacements are those of PET-MAD's harmonic phonons, and DFT's restoring work on them is 1.01 times the harmonic one.

### Wall time and hardware

VASP, r²SCAN+rVV10, self-consistent density and optical spectrum of a supercell of 84 atoms: 49 min of wall time in one run, on 60 virtual x86-64 CPUs of shared hosts, with one rank on each or on every other one
VASP, r²SCAN+rVV10, self-consistent density and optical spectrum of a supercell of 84 atoms: a median of 53 min of wall time each (40 to 87 over 4 runs, to the nearest minute), on 16 virtual x86-64 CPUs of shared hosts
